# Core-level photoemission: Y2Ta2Po, polymorph S1 (part 2 of 2)

Calculated with VASP (r²SCAN).

Y2Ta2Po is treated as an alloy, with no charges.

## Y8Po3, a competing phase

A level's depth is the Fermi level less its own energy:

| Site | Shell | Depth in r²SCAN (eV) | Depth in LAK (eV) |
| --- | --- | --- | --- |
| Y1 | 3d | 157.620 | 161.057 |
| Y2 | 3d | 157.629 | 161.061 |
| Y3 | 3d | 157.957 | 161.374 |
| Y4 | 3d | 157.935 | 161.384 |
| Y5 | 3d | 157.577 | 160.974 |
| Y6 | 3d | 157.590 | 161.023 |
| Y7 | 3d | 158.337 | 161.740 |
| Y8 | 3d | 158.302 | 161.700 |
| Y9 | 3d | 158.056 | 161.461 |
| Y10 | 3d | 158.099 | 161.475 |
| Y11 | 3d | 157.613 | 161.052 |
| Y12 | 3d | 157.595 | 161.056 |
| Y13 | 3d | 157.694 | 161.149 |
| Y14 | 3d | 157.748 | 161.200 |
| Y15 | 3d | 157.937 | 161.396 |
| Y16 | 3d | 157.993 | 161.452 |
| Y17 | 3d | 158.168 | 161.583 |
| Y18 | 3d | 158.136 | 161.542 |
| Y19 | 3d | 158.008 | 161.414 |
| Y20 | 3d | 158.032 | 161.425 |
| Y21 | 3d | 157.741 | 161.191 |
| Y22 | 3d | 157.740 | 161.214 |
| Y23 | 3d | 158.382 | 161.806 |
| Y24 | 3d | 158.379 | 161.795 |
| Y25 | 3d | 157.745 | 161.210 |
| Y26 | 3d | 157.718 | 161.185 |
| Y27 | 3d | 158.121 | 161.512 |
| Y28 | 3d | 158.145 | 161.554 |
| Y29 | 3d | 158.176 | 161.579 |
| Y30 | 3d | 158.199 | 161.604 |
| Y31 | 3d | 157.987 | 161.417 |
| Y32 | 3d | 158.035 | 161.461 |
| Po1 | 4f | 185.877 | 190.837 |
| Po2 | 4f | 185.911 | 190.873 |
| Po3 | 4f | 186.000 | 190.954 |
| Po4 | 4f | 186.006 | 190.970 |
| Po5 | 4f | 185.889 | 190.848 |
| Po6 | 4f | 185.877 | 190.839 |
| Po7 | 4f | 185.808 | 190.773 |
| Po8 | 4f | 185.810 | 190.779 |
| Po9 | 4f | 185.962 | 190.917 |
| Po10 | 4f | 185.980 | 190.939 |
| Po11 | 4f | 185.934 | 190.886 |
| Po12 | 4f | 185.902 | 190.859 |

Its holes are made in a supercell of 88 atoms, in which a hole's images lie at least 8.3 Å away. It has no gap, so the electron stays in the cell, at the Fermi level.

A hole in Y4's 3d shell, on a 4×2×2 mesh. The settings with the hole are below, and then the last cycles without it and with it.

```
ENCUT = 450
LREAL = Auto
NBANDS = 464
ISMEAR = 0
SIGMA = 0.1
METAGGA = R2SCAN
ICORELEVEL = 2
CLNT = 1
CLN = 3
CLL = 2
CLZ = 1
NELECT = 849.0

       N       E                     dE             d eps       ncg     rms          rms(c)
DAV:  27    -0.278453663431E+04   -0.10775E-03   -0.99338E-04 13080   0.446E-02    0.252E-01
DAV:  28    -0.278453658912E+04    0.45191E-04   -0.10605E-04  6768   0.173E-02
   1 F= -.27845366E+04 E0= -.27843450E+04  d E =-.383129E+00
the core state eigenenergies are
   1-  1s -16943.5376  2s  -2332.4912  2p  -2080.6237  3s   -373.0932  3p   -290.0988
       3d   -153.0750

       N       E                     dE             d eps       ncg     rms          rms(c)
DAV:  14    -0.292949770426E+04    0.15913E-03   -0.56415E-04  9696   0.320E-02    0.247E-01
DAV:  15    -0.292949767052E+04    0.33738E-04   -0.33813E-04  9976   0.207E-02
   1 F= -.29294977E+04 E0= -.29293100E+04  d E =-.375360E+00
```

VASP's list of core levels for the supercell without the hole has it at -153.0750 eV, and that run has its Fermi level at 4.8593 eV. So the hole adds (-2929.310) − (-2784.345) + (-153.075) − (4.859) = -302.899 eV to the level's depth.

A hole in Y31's 3d shell, on a 4×2×2 mesh. The settings with the hole are below, and then the last cycles without it and with it.

```
ENCUT = 450
LREAL = Auto
NBANDS = 464
ISMEAR = 0
SIGMA = 0.1
METAGGA = R2SCAN
ICORELEVEL = 2
CLNT = 1
CLN = 3
CLL = 2
CLZ = 1
NELECT = 849.0

       N       E                     dE             d eps       ncg     rms          rms(c)
DAV:  27    -0.278453663430E+04   -0.10774E-03   -0.99331E-04 13080   0.446E-02    0.252E-01
DAV:  28    -0.278453658913E+04    0.45166E-04   -0.10603E-04  6768   0.173E-02
   1 F= -.27845366E+04 E0= -.27843450E+04  d E =-.383129E+00
the core state eigenenergies are
   1-  1s -16943.5924  2s  -2332.5350  2p  -2080.6681  3s   -373.1365  3p   -290.1419
       3d   -153.1173

       N       E                     dE             d eps       ncg     rms          rms(c)
DAV:  14    -0.292947251568E+04    0.28642E-03   -0.14525E-03 11792   0.395E-02    0.258E-01
DAV:  15    -0.292947248478E+04    0.30902E-04   -0.37524E-04  8952   0.277E-02
   1 F= -.29294725E+04 E0= -.29292781E+04  d E =-.388807E+00
```

VASP's list of core levels for the supercell without the hole has it at -153.1173 eV, and that run has its Fermi level at 4.8593 eV. So the hole adds (-2929.278) − (-2784.345) + (-153.117) − (4.859) = -302.910 eV to the level's depth.

A hole in Po4's 4f shell, on a 4×2×2 mesh. The settings with the hole are below, and then the last cycles without it and with it.

```
ENCUT = 450
LREAL = Auto
NBANDS = 470
ISMEAR = 0
SIGMA = 0.1
NELECT = 861.0
METAGGA = R2SCAN
ICORELEVEL = 2
CLNT = 2
CLN = 4
CLL = 3
CLZ = 1

       N       E                     dE             d eps       ncg     rms          rms(c)
DAV:  25    -0.278443356722E+04    0.24909E-03   -0.19487E-03 15488   0.707E-02    0.318E-01
DAV:  26    -0.278443358492E+04   -0.17696E-04   -0.46677E-04 10072   0.405E-02
   1 F= -.27844336E+04 E0= -.27842420E+04  d E =-.383221E+00
the core state eigenenergies are
  65-  1s -93463.7323  2s -16908.1054  2p -14427.9270  3s  -4119.6370  3p  -3411.8758
       3d  -2714.8126  4s   -965.3128  4p   -732.3502  4d   -469.5432  4f   -181.1791
       5p   -105.1213

       N       E                     dE             d eps       ncg     rms          rms(c)
DAV:  10    -0.310529801077E+04    0.22810E-03   -0.24136E-03 15568   0.820E-02    0.220E-01
DAV:  11    -0.310529807588E+04   -0.65113E-04   -0.63102E-04 11448   0.412E-02
   1 F= -.31052981E+04 E0= -.31051104E+04  d E =-.375410E+00
```

VASP's list of core levels for the supercell without the hole has it at -181.1791 eV, and that run has its Fermi level at 4.8191 eV. So the hole adds (-3105.110) − (-2784.242) + (-181.179) − (4.819) = -506.867 eV to the level's depth.

A hole in Po12's 4f shell, on a 4×2×2 mesh. The settings with the hole are below, and then the last cycles without it and with it.

```
ENCUT = 450
LREAL = Auto
NBANDS = 470
ISMEAR = 0
SIGMA = 0.1
NELECT = 861.0
METAGGA = R2SCAN
ICORELEVEL = 2
CLNT = 2
CLN = 4
CLL = 3
CLZ = 1

       N       E                     dE             d eps       ncg     rms          rms(c)
DAV:  24    -0.278443323296E+04    0.38248E-03   -0.11129E-03 14312   0.658E-02    0.350E-01
DAV:  25    -0.278443315104E+04    0.81929E-04   -0.31150E-04  9208   0.334E-02
   1 F= -.27844332E+04 E0= -.27842413E+04  d E =-.383731E+00
the core state eigenenergies are
  65-  1s -93463.6348  2s -16908.0067  2p -14427.8285  3s  -4119.5363  3p  -3411.7750
       3d  -2714.7121  4s   -965.2091  4p   -732.2461  4d   -469.4389  4f   -181.0746
       5p   -105.0104

       N       E                     dE             d eps       ncg     rms          rms(c)
DAV:  10    -0.310538439426E+04   -0.33104E-03   -0.18185E-03 14912   0.786E-02    0.198E-01
DAV:  11    -0.310538440741E+04   -0.13148E-04   -0.40065E-04  9744   0.443E-02
   1 F= -.31053844E+04 E0= -.31051954E+04  d E =-.377990E+00
```

VASP's list of core levels for the supercell without the hole has it at -181.0746 eV, and that run has its Fermi level at 4.8196 eV. So the hole adds (-3105.195) − (-2784.241) + (-181.075) − (4.820) = -506.848 eV to the level's depth.

| Site | Depth (eV) | Hole taken from | What it adds (eV) | Sum (eV) |
| --- | --- | --- | --- | --- |
| Y1 | 157.620 | Y4 | -302.899 | -145.279 |
| Y2 | 157.629 | Y4 | -302.899 | -145.270 |
| Y3 | 157.957 | Y4 | -302.899 | -144.943 |
| Y4 | 157.935 | Y4 | -302.899 | -144.964 |
| Y5 | 157.577 | Y31 | -302.910 | -145.332 |
| Y6 | 157.590 | Y4 | -302.899 | -145.309 |
| Y7 | 158.337 | Y31 | -302.910 | -144.573 |
| Y8 | 158.302 | Y31 | -302.910 | -144.608 |
| Y9 | 158.056 | Y31 | -302.910 | -144.853 |
| Y10 | 158.099 | Y31 | -302.910 | -144.811 |
| Y11 | 157.613 | Y31 | -302.910 | -145.297 |
| Y12 | 157.595 | Y31 | -302.910 | -145.315 |
| Y13 | 157.694 | Y31 | -302.910 | -145.216 |
| Y14 | 157.748 | Y31 | -302.910 | -145.161 |
| Y15 | 157.937 | Y4 | -302.899 | -144.962 |
| Y16 | 157.993 | Y31 | -302.910 | -144.917 |
| Y17 | 158.168 | Y31 | -302.910 | -144.742 |
| Y18 | 158.136 | Y31 | -302.910 | -144.773 |
| Y19 | 158.008 | Y31 | -302.910 | -144.902 |
| Y20 | 158.032 | Y31 | -302.910 | -144.877 |
| Y21 | 157.741 | Y4 | -302.899 | -145.158 |
| Y22 | 157.740 | Y4 | -302.899 | -145.159 |
| Y23 | 158.382 | Y31 | -302.910 | -144.527 |
| Y24 | 158.379 | Y31 | -302.910 | -144.531 |
| Y25 | 157.745 | Y4 | -302.899 | -145.154 |
| Y26 | 157.718 | Y4 | -302.899 | -145.182 |
| Y27 | 158.121 | Y31 | -302.910 | -144.789 |
| Y28 | 158.145 | Y31 | -302.910 | -144.765 |
| Y29 | 158.176 | Y31 | -302.910 | -144.734 |
| Y30 | 158.199 | Y31 | -302.910 | -144.710 |
| Y31 | 157.987 | Y31 | -302.910 | -144.922 |
| Y32 | 158.035 | Y31 | -302.910 | -144.875 |
| Po1 | 185.877 | Po12 | -506.848 | -320.971 |
| Po2 | 185.911 | Po12 | -506.848 | -320.937 |
| Po3 | 186.000 | Po4 | -506.867 | -320.866 |
| Po4 | 186.006 | Po4 | -506.867 | -320.860 |
| Po5 | 185.889 | Po12 | -506.848 | -320.960 |
| Po6 | 185.877 | Po12 | -506.848 | -320.972 |
| Po7 | 185.808 | Po12 | -506.848 | -321.040 |
| Po8 | 185.810 | Po12 | -506.848 | -321.039 |
| Po9 | 185.962 | Po12 | -506.848 | -320.886 |
| Po10 | 185.980 | Po12 | -506.848 | -320.869 |
| Po11 | 185.934 | Po12 | -506.848 | -320.915 |
| Po12 | 185.902 | Po12 | -506.848 | -320.946 |

## Ta, a competing phase

Within 0.02 Å its space group is Im-3m, and its cell of 1 atom has these vectors in Å, which fix x, y and z: a₁ = (-1.6457, 1.6457, 1.6457); a₂ = (1.6457, -1.6457, 1.6457); a₃ = (1.6457, 1.6457, -1.6457). Each atom's number in VASP's tables for this cell (a supercell has its own), its site and its fractional coordinates are:

```
  1 Ta1   0.00000 0.00000 0.00000
```

| Site | Atoms in the cell | Neighbours (within 1.2 times either atom's nearest, as they are or scaled by covalent radii, with no atom but hydrogen between; a cation among anions lists only those) |
| --- | --- | --- |
| Ta1 | 1 | 8 Ta at 2.85 Å; 6 Ta at 3.29 Å |

The ground state in r²SCAN, on a 14×14×14 mesh, where the Fermi level is at 10.4832 eV. Its core levels, by atom, are:

```
       N       E                     dE             d eps       ncg     rms          rms(c)
DAV:   8    -0.510861119422E+02    0.22572E-07   -0.73775E-09  1594   0.806E-04
   1 F= -.51086112E+02 E0= -.51084097E+02  d E =-.402956E-02

the core state eigenenergies are
   1-  1s -67517.7540  2s -11626.1777  2p -10194.7683  3s  -2668.8226  3p  -2241.6834
       3d  -1744.5558  4s   -542.0644  4p   -401.0639  4d   -220.0987  4f    -19.0117
```

The ground state in LAK, on a 14×14×14 mesh, where the Fermi level is at 10.7786 eV. Its core levels, by atom, are:

```
       N       E                     dE             d eps       ncg     rms          rms(c)
DAV:   9     0.451049930295E+02   -0.16861E-06   -0.18176E-07  2594   0.382E-03
   1 F= 0.45104993E+02 E0= 0.45108189E+02  d E =-.639215E-02

the core state eigenenergies are
   1-  1s -67550.0817  2s -11645.8496  2p -10216.2521  3s  -2677.2856  3p  -2250.6090
       3d  -1754.7606  4s   -546.0811  4p   -405.0520  4d   -224.0367  4f    -21.9524
```

A level's depth is the Fermi level less its own energy:

| Site | Shell | Depth in r²SCAN (eV) | Depth in LAK (eV) |
| --- | --- | --- | --- |
| Ta1 | 4f | 29.495 | 32.731 |

Its holes are made in a supercell of 27 atoms, in which a hole's images lie at least 8.6 Å away. It has no gap, so the electron stays in the cell, at the Fermi level.

A hole in Ta1's 4f shell, on a 5×5×5 mesh. The settings with the hole are below, and then the last cycles without it and with it.

```
ENCUT = 450
LREAL = Auto
NBANDS = 162
ISMEAR = 0
SIGMA = 0.1
NELECT = 300.0
METAGGA = R2SCAN
ICORELEVEL = 2
CLNT = 1
CLN = 4
CLL = 3
CLZ = 1

       N       E                     dE             d eps       ncg     rms          rms(c)
DAV:   8    -0.131416061863E+04    0.46357E-04   -0.66770E-04  7776   0.104E-01    0.873E-02
DAV:   9    -0.131416061632E+04    0.23118E-05   -0.14186E-04  5456   0.511E-02
   1 F= -.13141606E+04 E0= -.13140728E+04  d E =-.175600E+00
the core state eigenenergies are
   1-  1s -67522.6684  2s -11631.0888  2p -10199.6797  3s  -2673.7282  3p  -2246.5889
       3d  -1749.4620  4s   -546.9616  4p   -405.9603  4d   -224.9941  4f    -23.9027

       N       E                     dE             d eps       ncg     rms          rms(c)
DAV:  25    -0.150918560990E+04    0.68152E-04   -0.11939E-04  5316   0.363E-02    0.363E-01
DAV:  26    -0.150918559572E+04    0.14184E-04   -0.49287E-05  3288   0.259E-02
   1 F= -.15091856E+04 E0= -.15091021E+04  d E =-.166983E+00
```

VASP's list of core levels for the supercell without the hole has it at -23.9027 eV, and that run has its Fermi level at 5.5800 eV. So the hole adds (-1509.102) − (-1314.073) + (-23.903) − (5.580) = -224.512 eV to the level's depth.

| Site | Depth (eV) | Hole taken from | What it adds (eV) | Sum (eV) |
| --- | --- | --- | --- | --- |
| Ta1 | 29.495 | Ta1 | -224.512 | -195.017 |

## YPo, a competing phase

Within 0.02 Å its space group is P-6m2, and its cell of 2 atoms has these vectors in Å, which fix x, y and z: a₁ = (4.1803, 0.0000, 0.0000); a₂ = (-2.0901, 3.6202, 0.0000); a₃ = (0.0000, 0.0000, 4.1611). Each atom's number in VASP's tables for this cell (a supercell has its own), its site and its fractional coordinates are:

```
  1 Y1    0.00000 0.00000 0.50000
  2 Po1   0.33333 0.66667 0.00000
```

| Site | Atoms in the cell | Neighbours (within 1.2 times either atom's nearest, as they are or scaled by covalent radii, with no atom but hydrogen between; a cation among anions lists only those) |
| --- | --- | --- |
| Y1 | 1 | 6 Po at 3.19 Å; 8 Y at 4.16–4.18 Å |
| Po1 | 1 | 6 Y at 3.19 Å |

The ground state in r²SCAN, on a 9×9×8 mesh, where the Fermi level is at 4.1435 eV. Its core levels, by atom, are:

```
       N       E                     dE             d eps       ncg     rms          rms(c)
DAV:  13    -0.819360830382E+02   -0.12488E-06   -0.14040E-07  1848   0.223E-03
   1 F= -.81936083E+02 E0= -.81927421E+02  d E =-.173231E-01

the core state eigenenergies are
   1-  1s -16944.8949  2s  -2333.8129  2p  -2081.9485  3s   -374.3910  3p   -291.3958
       3d   -154.3706
   2-  1s -93463.9414  2s -16908.3169  2p -14428.1387  3s  -4119.8428  3p  -3412.0814
       3d  -2715.0194  4s   -965.5090  4p   -732.5455  4d   -469.7379  4f   -181.3733
       5p   -105.2993
```

The ground state in LAK, on a 9×9×8 mesh, where the Fermi level is at 4.3431 eV. Its core levels, by atom, are:

```
       N       E                     dE             d eps       ncg     rms          rms(c)
DAV:  13     0.689687269913E+02   -0.14339E-06   -0.96037E-09  1544   0.161E-03
   1 F= 0.68968727E+02 E0= 0.68977615E+02  d E =-.177761E-01

the core state eigenenergies are
   1-  1s -16961.5227  2s  -2342.3881  2p  -2091.4619  3s   -378.1768  3p   -294.9896
       3d   -157.5392
   2-  1s -93499.1373  2s -16931.5061  2p -14453.8607  3s  -4130.4779  3p  -3423.3836
       3d  -2727.6875  4s   -970.6005  4p   -737.5707  4d   -474.9016  4f   -186.1122
       5p   -107.2097
```

A level's depth is the Fermi level less its own energy:

| Site | Shell | Depth in r²SCAN (eV) | Depth in LAK (eV) |
| --- | --- | --- | --- |
| Y1 | 3d | 158.514 | 161.882 |
| Po1 | 4f | 185.517 | 190.455 |

Its holes are made in a supercell of 32 atoms, in which a hole's images lie at least 11.0 Å away. It has no gap, so the electron stays in the cell, at the Fermi level.

A hole in Y1's 3d shell, on a 4×4×4 mesh. The settings with the hole are below, and then the last cycles without it and with it.

```
ENCUT = 450
LREAL = Auto
NBANDS = 151
ISMEAR = 0
SIGMA = 0.1
METAGGA = R2SCAN
ICORELEVEL = 2
CLNT = 1
CLN = 3
CLL = 2
CLZ = 1
NELECT = 273.0

       N       E                     dE             d eps       ncg     rms          rms(c)
DAV:   7    -0.131255374774E+04   -0.11102E-04   -0.68242E-04  6320   0.601E-02    0.595E-02
DAV:   8    -0.131255376674E+04   -0.18997E-04   -0.67120E-05  3880   0.200E-02
   1 F= -.13125538E+04 E0= -.13124376E+04  d E =-.232261E+00
the core state eigenenergies are
   1-  1s -16943.1542  2s  -2332.0736  2p  -2080.2090  3s   -372.6528  3p   -289.6576
       3d   -152.6325

       N       E                     dE             d eps       ncg     rms          rms(c)
DAV:  14    -0.145707169103E+04   -0.37289E-04   -0.17298E-04  4944   0.297E-02    0.200E-01
DAV:  15    -0.145707169651E+04   -0.54711E-05   -0.26542E-05  3400   0.132E-02
   1 F= -.14570717E+04 E0= -.14569556E+04  d E =-.232234E+00
```

VASP's list of core levels for the supercell without the hole has it at -152.6325 eV, and that run has its Fermi level at 5.8965 eV. So the hole adds (-1456.956) − (-1312.438) + (-152.632) − (5.896) = -303.047 eV to the level's depth.

A hole in Po1's 4f shell, on a 4×4×4 mesh. The settings with the hole are below, and then the last cycles without it and with it.

```
ENCUT = 450
LREAL = Auto
NBANDS = 157
ISMEAR = 0
SIGMA = 0.1
NELECT = 285.0
METAGGA = R2SCAN
ICORELEVEL = 2
CLNT = 2
CLN = 4
CLL = 3
CLZ = 1

       N       E                     dE             d eps       ncg     rms          rms(c)
DAV:   6    -0.131245184214E+04   -0.70715E-03   -0.22188E-03  9570   0.161E-01    0.764E-02
DAV:   7    -0.131245186438E+04   -0.22242E-04   -0.27482E-04  6150   0.389E-02
   1 F= -.13124519E+04 E0= -.13123357E+04  d E =-.232335E+00
the core state eigenenergies are
  17-  1s -93462.3054  2s -16906.6844  2p -14426.5060  3s  -4118.2142  3p  -3410.4528
       3d  -2713.3904  4s   -963.8862  4p   -730.9233  4d   -468.1162  4f   -179.7519
       5p   -103.6847

       N       E                     dE             d eps       ncg     rms          rms(c)
DAV:  11    -0.163375304421E+04   -0.50324E-04   -0.33715E-04  6294   0.879E-02    0.538E-02
DAV:  12    -0.163375306109E+04   -0.16879E-04   -0.68005E-05  4162   0.424E-02
   1 F= -.16337531E+04 E0= -.16336394E+04  d E =-.227294E+00
```

VASP's list of core levels for the supercell without the hole has it at -179.7519 eV, and that run has its Fermi level at 5.7883 eV. So the hole adds (-1633.639) − (-1312.336) + (-179.752) − (5.788) = -506.844 eV to the level's depth.

| Site | Depth (eV) | Hole taken from | What it adds (eV) | Sum (eV) |
| --- | --- | --- | --- | --- |
| Y1 | 158.514 | Y1 | -303.047 | -144.533 |
| Po1 | 185.517 | Po1 | -506.844 | -321.327 |

## Shifts

The mean of Y's sums in Y8Po3, weighted by atoms, is -144.957 eV. So Y1's line lies at -145.141 − (-144.957) = -0.18 eV from it. The column without the hole is the same difference of the depths alone, and the error bar is how much that changes in LAK.

| Element | Reference | Mean of its sums (eV) |
| --- | --- | --- |
| Y | Y8Po3 | -144.957 |
| Ta | Ta | -195.017 |
| Po | Y8Po3 | -320.938 |

| Line | Phase | Site | Atoms | Reference | Shift (eV) | That shell's level, without the hole (eV) | Own hole |
| --- | --- | --- | --- | --- | --- | --- | --- |
| Y 3d | S1 | Y1 | 2 | Y8Po3 | -0.18 ± 0.04 | -0.50 | yes |
| Y 3d | S1 | Y2 | 2 | Y8Po3 | +0.19 ± 0.09 | +0.01 | yes |
| Y 3d | Y8Po3 | Y1 | 1 | Y8Po3 | -0.32 ± 0.01 | -0.33 | no |
| Y 3d | Y8Po3 | Y2 | 1 | Y8Po3 | -0.31 ± 0.01 | -0.32 | no |
| Y 3d | Y8Po3 | Y3 | 1 | Y8Po3 | +0.01 ± 0.01 | +0.01 | no |
| Y 3d | Y8Po3 | Y4 | 1 | Y8Po3 | -0.01 ± 0.02 | -0.01 | yes |
| Y 3d | Y8Po3 | Y5 | 1 | Y8Po3 | -0.38 ± 0.03 | -0.37 | no |
| Y 3d | Y8Po3 | Y6 | 1 | Y8Po3 | -0.35 ± 0.01 | -0.36 | no |
| Y 3d | Y8Po3 | Y7 | 1 | Y8Po3 | +0.38 ± 0.02 | +0.39 | no |
| Y 3d | Y8Po3 | Y8 | 1 | Y8Po3 | +0.35 ± 0.03 | +0.35 | no |
| Y 3d | Y8Po3 | Y9 | 1 | Y8Po3 | +0.10 ± 0.02 | +0.11 | no |
| Y 3d | Y8Po3 | Y10 | 1 | Y8Po3 | +0.15 ± 0.05 | +0.15 | no |
| Y 3d | Y8Po3 | Y11 | 1 | Y8Po3 | -0.34 ± 0.01 | -0.34 | no |
| Y 3d | Y8Po3 | Y12 | 1 | Y8Po3 | -0.36 ± 0.03 | -0.36 | no |
| Y 3d | Y8Po3 | Y13 | 1 | Y8Po3 | -0.26 ± 0.03 | -0.26 | no |
| Y 3d | Y8Po3 | Y14 | 1 | Y8Po3 | -0.20 ± 0.03 | -0.20 | no |
| Y 3d | Y8Po3 | Y15 | 1 | Y8Po3 | -0.01 ± 0.03 | -0.01 | no |
| Y 3d | Y8Po3 | Y16 | 1 | Y8Po3 | +0.04 ± 0.03 | +0.04 | no |
| Y 3d | Y8Po3 | Y17 | 1 | Y8Po3 | +0.22 ± 0.01 | +0.22 | no |
| Y 3d | Y8Po3 | Y18 | 1 | Y8Po3 | +0.18 ± 0.02 | +0.19 | no |
| Y 3d | Y8Po3 | Y19 | 1 | Y8Po3 | +0.05 ± 0.02 | +0.06 | no |
| Y 3d | Y8Po3 | Y20 | 1 | Y8Po3 | +0.08 ± 0.03 | +0.08 | no |
| Y 3d | Y8Po3 | Y21 | 1 | Y8Po3 | -0.20 ± 0.02 | -0.21 | no |
| Y 3d | Y8Po3 | Y22 | 1 | Y8Po3 | -0.20 ± 0.05 | -0.21 | no |
| Y 3d | Y8Po3 | Y23 | 1 | Y8Po3 | +0.43 ± <0.01 | +0.43 | no |
| Y 3d | Y8Po3 | Y24 | 1 | Y8Po3 | +0.43 ± 0.01 | +0.43 | no |
| Y 3d | Y8Po3 | Y25 | 1 | Y8Po3 | -0.20 ± 0.04 | -0.20 | no |
| Y 3d | Y8Po3 | Y26 | 1 | Y8Po3 | -0.23 ± 0.04 | -0.23 | no |
| Y 3d | Y8Po3 | Y27 | 1 | Y8Po3 | +0.17 ± 0.04 | +0.17 | no |
| Y 3d | Y8Po3 | Y28 | 1 | Y8Po3 | +0.19 ± 0.02 | +0.20 | no |
| Y 3d | Y8Po3 | Y29 | 1 | Y8Po3 | +0.22 ± 0.02 | +0.23 | no |
| Y 3d | Y8Po3 | Y30 | 1 | Y8Po3 | +0.25 ± 0.02 | +0.25 | no |
| Y 3d | Y8Po3 | Y31 | 1 | Y8Po3 | +0.03 ± <0.01 | +0.04 | yes |
| Y 3d | Y8Po3 | Y32 | 1 | Y8Po3 | +0.08 ± <0.01 | +0.08 | no |
| Y 3d | YPo | Y1 | 1 | Y8Po3 | +0.42 ± 0.06 | +0.56 | yes |
| Ta 4f | S1 | Ta1 | 2 | Ta | +0.25 ± <0.01 | +0.35 | yes |
| Ta 4f | S1 | Ta2 | 2 | Ta | +0.18 ± 0.05 | +0.26 | yes |
| Po 4f | S1 | Po1 | 2 | Y8Po3 | -0.75 ± 0.02 | -0.86 | yes |
| Po 4f | Y8Po3 | Po1 | 1 | Y8Po3 | -0.03 ± <0.01 | -0.04 | no |
| Po 4f | Y8Po3 | Po2 | 1 | Y8Po3 | +0.00 ± <0.01 | +0.00 | no |
| Po 4f | Y8Po3 | Po3 | 1 | Y8Po3 | +0.07 ± 0.01 | +0.09 | no |
| Po 4f | Y8Po3 | Po4 | 1 | Y8Po3 | +0.08 ± <0.01 | +0.09 | yes |
| Po 4f | Y8Po3 | Po5 | 1 | Y8Po3 | -0.02 ± <0.01 | -0.02 | no |
| Po 4f | Y8Po3 | Po6 | 1 | Y8Po3 | -0.03 ± <0.01 | -0.04 | no |
| Po 4f | Y8Po3 | Po7 | 1 | Y8Po3 | -0.10 ± 0.01 | -0.11 | no |
| Po 4f | Y8Po3 | Po8 | 1 | Y8Po3 | -0.10 ± 0.01 | -0.10 | no |
| Po 4f | Y8Po3 | Po9 | 1 | Y8Po3 | +0.05 ± 0.01 | +0.05 | no |
| Po 4f | Y8Po3 | Po10 | 1 | Y8Po3 | +0.07 ± <0.01 | +0.07 | no |
| Po 4f | Y8Po3 | Po11 | 1 | Y8Po3 | +0.02 ± 0.01 | +0.02 | no |
| Po 4f | Y8Po3 | Po12 | 1 | Y8Po3 | -0.01 ± <0.01 | -0.01 | yes |
| Po 4f | YPo | Po1 | 1 | Y8Po3 | -0.39 ± 0.02 | -0.40 | yes |

The spacing of two elements' lines needs no valence top, and no correction for images while both holes stay compact, so its change from a competing phase is the surer mark. Its error bar is how much the same change, taken from the depths alone, differs in LAK.

| Lines | Phase | Competing phase | Difference of the mean sums (eV) | The same in the competing phase (eV) | Change (eV) |
| --- | --- | --- | --- | --- | --- |
| Po 4f − Y 3d | S1 | Y8Po3 | -176.737 | -175.982 | -0.76 ± 0.05 |
| Po 4f − Y 3d | S1 | YPo | -176.737 | -176.794 | +0.06 ± 0.01 |

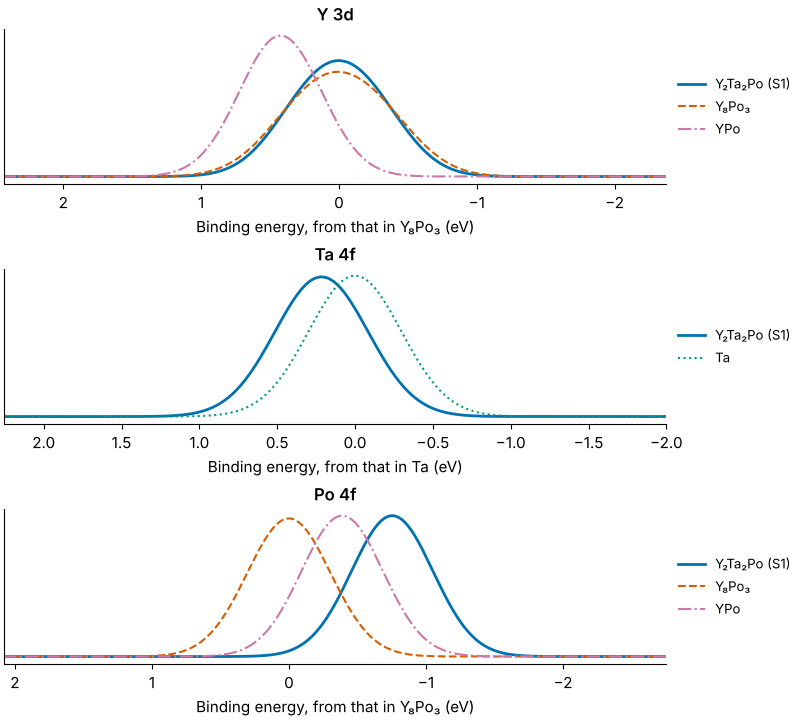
The core-level photoemission lines of Y2Ta2Po (S1) and of its competing phases, with a core hole, in r²SCAN. Each crystal's energies are counted from its own valence top, or Fermi level if it has no gap, so unless both are metals, an offset between two crystals' lines includes the difference between those zeros. Each panel's zero is the mean line of the phase that its axis names. Lines are drawn 0.7 eV wide, without spin–orbit partners or satellites.

## Wall times

Each is the whole time from the start to the converged result. Like runs can differ several times over from one machine to another.

```
VASP, r²SCAN, core levels, Y2Ta2Po (S1), 10 atoms, 500 eV, 8×6×3 k-points: 6.3 min on 16 virtual CPU cores (AMD EPYC)
VASP, LAK, core levels, Y2Ta2Po (S1), 10 atoms, 500 eV, 8×6×3 k-points: 7.5 min on 16 virtual CPU cores (AMD EPYC)
VASP, r²SCAN, ground state and a hole in Y1's 3d, Y2Ta2Po (S1), 40 atoms, 450 eV, 4×4×3 k-points: 31.5 min on 16 virtual CPU cores (Intel(R) Xeon(R) Processor)
VASP, r²SCAN, ground state and a hole in Y2's 3d, Y2Ta2Po (S1), 40 atoms, 450 eV, 4×4×3 k-points: 23.4 min on 16 virtual CPU cores (AMD EPYC)
VASP, r²SCAN, ground state and a hole in Ta1's 4f, Y2Ta2Po (S1), 40 atoms, 450 eV, 4×4×3 k-points: 141.2 min on 16 virtual CPU cores (Intel(R) Xeon(R) Processor)
VASP, r²SCAN, ground state and a hole in Ta2's 4f, Y2Ta2Po (S1), 40 atoms, 450 eV, 4×4×3 k-points: 20.6 min on 16 virtual CPU cores (AMD EPYC)
VASP, r²SCAN, ground state and a hole in Po1's 4f, Y2Ta2Po (S1), 40 atoms, 450 eV, 4×4×3 k-points: 24.4 min on 16 virtual CPU cores (AMD EPYC)
VASP, r²SCAN, core levels, Y8Po3, 44 atoms, 500 eV, 8×2×2 k-points: 149.1 min on 16 virtual CPU cores (AMD EPYC)
VASP, LAK, core levels, Y8Po3, 44 atoms, 500 eV, 8×2×2 k-points: 242.8 min on 16 virtual CPU cores (Intel(R) Xeon(R) Processor)
VASP, r²SCAN, ground state and a hole in Y4's 3d, Y8Po3, 88 atoms, 450 eV, 4×2×2 k-points: 149.9 min on 16 virtual CPU cores (AMD EPYC)
VASP, r²SCAN, ground state and a hole in Y31's 3d, Y8Po3, 88 atoms, 450 eV, 4×2×2 k-points: 161.7 min on 16 virtual CPU cores (Intel(R) Xeon(R) Processor)
VASP, r²SCAN, ground state and a hole in Po4's 4f, Y8Po3, 88 atoms, 450 eV, 4×2×2 k-points: 286.9 min on 16 virtual CPU cores (Intel(R) Xeon(R) Processor)
VASP, r²SCAN, ground state and a hole in Po12's 4f, Y8Po3, 88 atoms, 450 eV, 4×2×2 k-points: 257.3 min on 16 virtual CPU cores (AMD EPYC)
VASP, r²SCAN, core levels, Ta, 1 atoms, 500 eV, 14×14×14 k-points: 0.18 min on 16 virtual CPU cores (AMD EPYC)
VASP, LAK, core levels, Ta, 1 atoms, 500 eV, 14×14×14 k-points: 0.52 min on 16 virtual CPU cores (Intel(R) Xeon(R) Processor @ 2.80GHz)
VASP, r²SCAN, ground state and a hole in Ta1's 4f, Ta, 27 atoms, 450 eV, 5×5×5 k-points: 15.5 min on 16 virtual CPU cores (Intel(R) Xeon(R) Processor)
VASP, r²SCAN, core levels, YPo, 2 atoms, 500 eV, 9×9×8 k-points: 0.52 min on 16 virtual CPU cores (Intel(R) Xeon(R) Processor @ 2.80GHz)
VASP, LAK, core levels, YPo, 2 atoms, 500 eV, 9×9×8 k-points: 0.83 min on 16 virtual CPU cores (AMD EPYC)
VASP, r²SCAN, ground state and a hole in Y1's 3d, YPo, 32 atoms, 450 eV, 4×4×4 k-points: 13.3 min on 16 virtual CPU cores (Intel(R) Xeon(R) Processor)
VASP, r²SCAN, ground state and a hole in Po1's 4f, YPo, 32 atoms, 450 eV, 4×4×4 k-points: 13.5 min on 16 virtual CPU cores (Intel(R) Xeon(R) Processor)
```
